# Growing a film: the amorphous limit and substrates: TiXeO3, polymorph S7

The nominal charges in TiXeO3 are Ti +4, Xe +2 and O -2.

Five copies of S1, of 120 atoms each, were melted in the learned potential at 3200 K, which is superheated and no melting point, and held there for 8 ps. Each liquid was relaxed as it stood, and also cooled from 2400 to 640 K at 55 K/ps and then relaxed.

To melt it, the crystal was expanded and heated in steps. The slowest element's mean square displacement in each step, as the median of the five, and then in each held liquid over its second half:
```
1200 K  1.24 Å²
1600 K  0.83 Å²
2000 K  0.99 Å²
2500 K  1.62 Å²
3200 K  5.31 Å²
in the liquids: 11.8 9.9 14.1 13.8 13.4 Å²
```

Energies in meV/atom at 0 K. Strongest Bragg peak (S1 has 0.75; above 0.5 not counted as a glass). Share of the nominal anions bonded to another one.
```
melt  quench   E - E(S1)  V/V(S1)  Bragg peak  paired anions
   1  at once     +207.0     1.10        0.17           0.38
   2  at once     +153.7     1.13        0.16           0.33
   3  at once     +196.9     1.06        0.16           0.33
   4  at once     +166.1     1.07        0.12           0.33
   5  at once     +159.5     1.09        0.14           0.33
   1  cooled      +146.0     1.12        0.18           0.36
   2  cooled      +143.9     1.18        0.12           0.33
   3  cooled      +140.4     1.18        0.14           0.36
   4  cooled      +127.6     1.12        0.22           0.33
   5  cooled      +141.7     1.16        0.13           0.33
at once: 5 glasses, lowest +153.7, mean +176.6, standard deviation 23.8
cooled: 5 glasses, lowest +127.6, mean +139.9, standard deviation 7.2
```

The samples are small and were cooled in picoseconds, so a real amorphous film would lie lower, and the limit is an upper bound. The standard deviation is between melts, and leaves out the error of the potential. Only lattices were compared, with nothing calculated of the interface or of reactions at it. Matches in large cells often arise by chance.

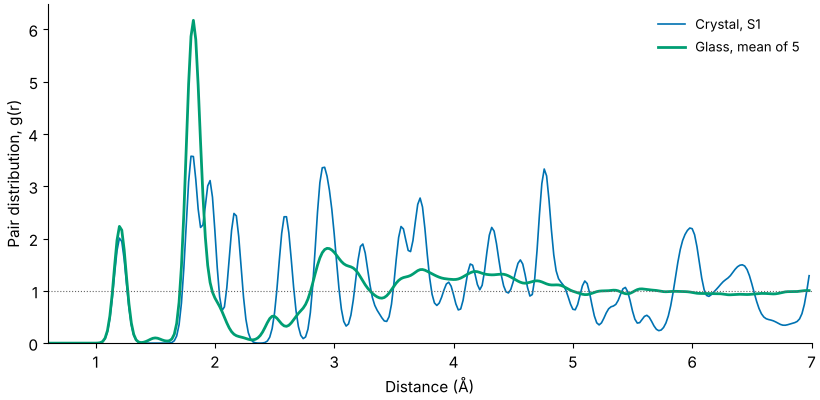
The pair distribution of all atoms in S1 and in the cooled glasses, broadened by 0.05 Å.

Each close polymorph's matches follow. Planes are indexed in the conventional cell on the first line, and a positive strain stretches the film.

```
S7: P1, a b c 7.420 8.972 20.684, angles 87.6 85.5 90.0, from DFT
substrate  face        film plane  cells, film:substrate  area (Å²)  film's strains (%)
Cu         (1 1 1)     (0 0 1)                      1:12       65.9  +1.80 -2.78
BaF2       (1 1 1)     (0 0 1)                       1:4       65.8  +1.78 -2.81
substrates that match: 2 of 29
```

```
S18: P1, a b c 7.418 8.966 21.288, angles 98.1 92.3 90.0, from DFT
substrate  face        film plane  cells, film:substrate  area (Å²)  film's strains (%)
Cu         (1 1 1)     (0 0 1)                      1:12       65.9  +1.82 -2.72
BaF2       (1 1 1)     (0 0 1)                       1:4       65.8  +1.80 -2.75
substrates that match: 2 of 29
```

```
S15: P1, a b c 7.418 8.965 21.386, angles 98.3 92.4 90.0, from DFT
substrate  face        film plane  cells, film:substrate  area (Å²)  film's strains (%)
Cu         (1 1 1)     (0 0 1)                      1:12       65.9  +1.82 -2.71
BaF2       (1 1 1)     (0 0 1)                       1:4       65.8  +1.80 -2.73
substrates that match: 2 of 29
```

```
S1: P1, a b c 7.420 8.969 20.766, angles 86.7 83.3 90.0, from DFT
substrate  face        film plane  cells, film:substrate  area (Å²)  film's strains (%)
Cu         (1 1 1)     (0 0 1)                      1:12       65.9  +1.80 -2.76
BaF2       (1 1 1)     (0 0 1)                       1:4       65.8  +1.77 -2.78
substrates that match: 2 of 29
```

```
S27: P1, a b c 7.423 8.968 21.577, angles 82.0 82.1 90.0, from DFT
substrate  face        film plane  cells, film:substrate  area (Å²)  film's strains (%)
Cu         (1 1 1)     (0 0 1)                      1:12       65.9  +1.76 -2.74
BaF2       (1 1 1)     (0 0 1)                       1:4       65.8  +1.74 -2.76
substrates that match: 2 of 29
```

```
S3: P1, a b c 7.421 8.974 20.911, angles 99.1 92.9 90.0, from DFT
substrate  face        film plane  cells, film:substrate  area (Å²)  film's strains (%)
Cu         (1 1 1)     (0 0 1)                      1:12       65.9  +1.79 -2.80
BaF2       (1 1 1)     (0 0 1)                       1:4       65.8  +1.76 -2.83
substrates that match: 2 of 29
```

```
S36: P1, a b c 7.422 8.968 21.432, angles 88.2 85.4 89.9, from DFT
substrate  face        film plane  cells, film:substrate  area (Å²)  film's strains (%)
Cu         (1 1 1)     (0 0 1)                      1:12       65.9  +1.77 -2.74
BaF2       (1 1 1)     (0 0 1)                       1:4       65.8  +1.74 -2.77
substrates that match: 2 of 29
```

```
S2: P1, a b c 7.423 8.971 20.717, angles 86.3 83.2 90.0, from DFT
substrate  face        film plane  cells, film:substrate  area (Å²)  film's strains (%)
Cu         (1 1 1)     (0 0 1)                      1:12       65.9  +1.76 -2.77
BaF2       (1 1 1)     (0 0 1)                       1:4       65.8  +1.74 -2.80
substrates that match: 2 of 29
```

```
S6: P1, a b c 7.419 8.973 21.128, angles 101.7 94.4 90.0, from DFT
substrate  face        film plane  cells, film:substrate  area (Å²)  film's strains (%)
Cu         (1 1 1)     (0 0 1)                      1:12       65.9  +1.81 -2.79
BaF2       (1 1 1)     (0 0 1)                       1:4       65.8  +1.79 -2.82
substrates that match: 2 of 29
```

```
S8: P1, a b c 7.427 8.972 20.885, angles 82.3 81.3 90.0, from DFT
substrate  face        film plane  cells, film:substrate  area (Å²)  film's strains (%)
Cu         (1 1 1)     (0 0 1)                      1:12       65.9  +1.70 -2.78
BaF2       (1 1 1)     (0 0 1)                       1:4       65.8  +1.68 -2.81
substrates that match: 2 of 29
```

```
S326: P1, a b c 4.760 7.057 22.746, angles 92.3 91.2 96.8, from DFT
substrate  face        film plane  cells, film:substrate  area (Å²)  film's strains (%)
Pt         (1 1 1)     (0 1 0)                      1:16      106.9  +1.38 -2.56
Al2O3      (0 0 0 1)   (0 1 1)                       1:6      117.2  +2.69 -0.43
substrates that match: 2 of 29
```

```
S5: P1, a b c 7.423 8.972 20.808, angles 82.5 87.7 89.9, from DFT
substrate  face        film plane  cells, film:substrate  area (Å²)  film's strains (%)
Cu         (1 1 1)     (0 0 1)                      1:12       65.9  +1.75 -2.79
BaF2       (1 1 1)     (0 0 1)                       1:4       65.8  +1.73 -2.81
substrates that match: 2 of 29
```

```
S4: P1, a b c 7.427 8.966 20.588, angles 91.4 92.1 90.0, from DFT
substrate  face        film plane  cells, film:substrate  area (Å²)  film's strains (%)
Cu         (1 1 1)     (0 0 1)                      1:12       65.9  +1.70 -2.72
BaF2       (1 1 1)     (0 0 1)                       1:4       65.8  +1.68 -2.75
substrates that match: 2 of 29
```

Those substrates' conventional cells, in Å, as relaxed in r²SCAN+rVV10:
```
Cu       Fm-3m     3.561 3.561 3.561
BaF2     Fm-3m     6.166 6.166 6.166
Pt       Fm-3m     3.929 3.929 3.929
Al2O3    R-3c      4.750 4.750 12.962
```
